# Raman spectra of a single crystal: Ba3Sr2PbSe6O18, polymorph F1

The nominal charges in Ba3Sr2PbSe6O18 are Ba +2, Sr +2, Pb +2, Se +4 and O -2.

## Ordering F1-1 (P1)

It stands for 42% of the polymorph at 300 K. Its modes are its own, so what follows isn't averaged with other orderings.

The modes are from r²SCAN+rVV10, and the response to a field from r²SCAN, in our DFT code. The log of the vibrations tells of the occupations.

A single crystal shows a mode's Raman tensor entry by entry. With the laser polarised along i and the analyser along j, a line's area goes as the square of the entry ij, summed over a degenerate mode's partners, times (ν₀ − ν)⁴ (n + 1)/ν, as in a powder. The tensors are those calculated for the Raman spectrum, in the Cartesian axes of the relaxed cell, and are printed in its log.

The largest area is that of the mode at 729 cm⁻¹ (A) in the geometry yy, where the squared entry is 55.3347 Å⁴/amu. With that as 100, at 532 nm and 300 K, the areas are:

| cm⁻¹ | Symmetry | xx | yy | zz | yz | xz | xy |
| --- | --- | --- | --- | --- | --- | --- | --- |
| 19.6 | A | 0.0 | 0.0 | 0.0 | 0.0 | 0.0 | 0.0 |
| 41.2 | A | 0.8 | 4.0 | 1.0 | 1.0 | 0.0 | 0.1 |
| 45.2 | A | 0.0 | 0.0 | 0.0 | 0.0 | 0.0 | 0.0 |
| 49.9 | A | 1.3 | 0.0 | 0.2 | 1.3 | 2.0 | 1.1 |
| 56.1 | A | 2.4 | 1.9 | 0.0 | 1.8 | 0.0 | 2.2 |
| 56.7 | A | 0.0 | 0.0 | 0.0 | 0.0 | 0.0 | 0.0 |
| 59.9 | A | 0.0 | 0.0 | 0.0 | 0.0 | 0.0 | 0.0 |
| 62.9 | A | 0.1 | 0.0 | 0.0 | 0.3 | 0.5 | 0.0 |
| 64.9 | A | 0.0 | 0.0 | 0.0 | 0.0 | 0.0 | 0.0 |
| 66.5 | A | 0.3 | 2.4 | 0.5 | 0.3 | 0.1 | 0.3 |
| 68.7 | A | 0.0 | 0.0 | 0.0 | 0.0 | 0.0 | 0.0 |
| 71.4 | A | 1.5 | 0.0 | 0.1 | 0.1 | 0.0 | 0.2 |
| 72.9 | A | 0.0 | 0.0 | 0.0 | 0.0 | 0.0 | 0.0 |
| 73.2 | A | 0.6 | 0.1 | 2.3 | 0.8 | 0.3 | 1.1 |
| 74.4 | A | 0.0 | 0.0 | 0.0 | 0.0 | 0.0 | 0.0 |
| 75.0 | A | 2.5 | 0.3 | 2.2 | 0.1 | 0.6 | 1.0 |
| 76.8 | A | 0.2 | 0.4 | 0.7 | 0.9 | 0.3 | 0.3 |
| 77.6 | A | 6.3 | 0.1 | 4.4 | 0.2 | 0.0 | 1.1 |
| 79.8 | A | 0.0 | 0.0 | 0.0 | 0.0 | 0.0 | 0.0 |
| 82.0 | A | 0.0 | 0.0 | 0.0 | 0.0 | 0.0 | 0.0 |
| 83.2 | A | 0.4 | 0.1 | 0.6 | 0.1 | 0.2 | 0.3 |
| 84.1 | A | 0.2 | 0.4 | 0.0 | 0.0 | 0.1 | 0.1 |
| 85.4 | A | 0.0 | 0.0 | 0.0 | 0.0 | 0.0 | 0.0 |
| 87.1 | A | 2.0 | 0.4 | 0.0 | 0.9 | 0.5 | 0.1 |
| 87.6 | A | 0.0 | 0.0 | 0.0 | 0.0 | 0.0 | 0.0 |
| 89.8 | A | 0.0 | 0.1 | 0.2 | 0.6 | 0.6 | 0.2 |
| 92.5 | A | 0.0 | 0.0 | 0.0 | 0.0 | 0.0 | 0.0 |
| 94.1 | A | 0.1 | 2.8 | 0.3 | 0.1 | 0.6 | 0.0 |
| 95.7 | A | 0.0 | 0.0 | 0.0 | 0.0 | 0.0 | 0.0 |
| 96.6 | A | 0.2 | 0.1 | 2.5 | 0.0 | 0.0 | 0.3 |
| 97.8 | A | 0.7 | 3.0 | 0.4 | 0.1 | 2.8 | 0.2 |
| 102.6 | A | 1.1 | 0.0 | 0.5 | 0.2 | 0.9 | 0.1 |
| 103.5 | A | 0.0 | 0.0 | 0.0 | 0.0 | 0.0 | 0.0 |
| 104.8 | A | 0.2 | 0.2 | 0.0 | 0.2 | 0.1 | 0.1 |
| 105.3 | A | 0.0 | 0.0 | 0.0 | 0.0 | 0.0 | 0.0 |
| 105.6 | A | 0.0 | 0.0 | 0.0 | 0.0 | 0.0 | 0.0 |
| 111.5 | A | 0.3 | 0.0 | 0.4 | 1.2 | 0.3 | 0.0 |
| 111.7 | A | 0.0 | 0.0 | 0.0 | 0.0 | 0.0 | 0.0 |
| 111.9 | A | 0.0 | 0.0 | 0.0 | 0.9 | 0.1 | 0.2 |
| 113.3 | A | 0.2 | 0.0 | 1.5 | 0.6 | 3.2 | 0.5 |
| 113.4 | A | 0.0 | 0.0 | 0.0 | 0.0 | 0.0 | 0.0 |
| 114.4 | A | 0.0 | 0.2 | 0.6 | 0.0 | 0.0 | 0.1 |
| 115.2 | A | 0.0 | 0.0 | 0.0 | 0.0 | 0.0 | 0.0 |
| 115.9 | A | 1.7 | 2.9 | 5.9 | 0.4 | 0.1 | 1.9 |
| 118.0 | A | 0.3 | 0.4 | 0.6 | 0.1 | 0.2 | 0.0 |
| 120.6 | A | 0.0 | 0.0 | 0.0 | 0.0 | 0.0 | 0.0 |
| 122.5 | A | 0.0 | 0.0 | 0.0 | 0.0 | 0.0 | 0.0 |
| 122.7 | A | 0.0 | 0.5 | 1.2 | 0.1 | 0.3 | 0.2 |
| 124.9 | A | 0.0 | 0.0 | 0.0 | 0.0 | 0.0 | 0.0 |
| 128.5 | A | 0.0 | 0.0 | 0.0 | 0.0 | 0.0 | 0.0 |
| 130.3 | A | 0.7 | 0.3 | 1.3 | 0.0 | 0.0 | 0.0 |
| 133.0 | A | 0.0 | 0.0 | 0.0 | 0.0 | 0.0 | 0.0 |
| 133.9 | A | 1.2 | 1.4 | 0.0 | 0.0 | 0.3 | 0.1 |
| 134.5 | A | 0.0 | 0.0 | 0.0 | 0.0 | 0.0 | 0.0 |
| 135.7 | A | 0.0 | 0.3 | 0.1 | 0.2 | 0.0 | 0.7 |
| 136.0 | A | 0.0 | 0.0 | 0.0 | 0.0 | 0.0 | 0.0 |
| 138.4 | A | 0.5 | 0.4 | 0.0 | 0.0 | 0.0 | 0.2 |
| 138.6 | A | 0.0 | 0.0 | 0.0 | 0.0 | 0.0 | 0.0 |
| 139.9 | A | 0.0 | 0.0 | 0.0 | 0.0 | 0.0 | 0.0 |
| 142.3 | A | 0.0 | 0.0 | 0.0 | 0.0 | 0.0 | 0.0 |
| 142.8 | A | 0.1 | 0.1 | 0.4 | 0.1 | 0.6 | 0.0 |
| 143.9 | A | 0.4 | 0.1 | 0.1 | 0.1 | 0.3 | 0.0 |
| 144.7 | A | 0.0 | 0.0 | 0.0 | 0.0 | 0.0 | 0.0 |
| 145.5 | A | 0.3 | 1.1 | 0.3 | 0.0 | 0.1 | 0.0 |
| 147.5 | A | 0.0 | 0.0 | 0.0 | 0.0 | 0.0 | 0.0 |
| 149.3 | A | 1.8 | 0.8 | 0.1 | 0.0 | 0.3 | 0.0 |
| 151.2 | A | 0.0 | 0.0 | 0.0 | 0.0 | 0.0 | 0.0 |
| 151.6 | A | 1.3 | 0.0 | 0.6 | 0.1 | 0.0 | 0.4 |
| 152.1 | A | 0.3 | 3.5 | 0.7 | 0.1 | 1.1 | 0.2 |
| 155.4 | A | 0.0 | 0.0 | 0.0 | 0.0 | 0.0 | 0.0 |
| 157.6 | A | 0.0 | 0.1 | 0.1 | 0.1 | 0.2 | 0.1 |
| 160.9 | A | 0.0 | 0.0 | 0.0 | 0.0 | 0.0 | 0.0 |
| 161.8 | A | 0.6 | 1.4 | 1.7 | 0.4 | 0.7 | 0.8 |
| 164.6 | A | 0.0 | 0.0 | 0.0 | 0.0 | 0.0 | 0.0 |
| 166.6 | A | 0.0 | 0.1 | 0.0 | 0.0 | 0.0 | 0.0 |
| 169.7 | A | 0.0 | 0.0 | 0.0 | 0.0 | 0.0 | 0.0 |
| 173.5 | A | 0.0 | 0.0 | 0.1 | 0.0 | 0.3 | 0.0 |
| 177.5 | A | 0.0 | 0.2 | 0.0 | 0.0 | 0.4 | 0.0 |
| 178.3 | A | 0.0 | 0.0 | 0.0 | 0.0 | 0.0 | 0.0 |
| 179.2 | A | 0.0 | 0.0 | 0.0 | 0.0 | 0.0 | 0.0 |
| 181.2 | A | 0.0 | 1.3 | 0.0 | 0.1 | 0.2 | 0.2 |
| 185.2 | A | 0.0 | 0.0 | 0.0 | 0.0 | 0.0 | 0.0 |
| 186.4 | A | 0.2 | 0.2 | 0.1 | 0.0 | 0.2 | 0.0 |
| 188.0 | A | 0.0 | 0.0 | 0.0 | 0.0 | 0.0 | 0.0 |
| 189.1 | A | 0.0 | 0.0 | 0.0 | 0.0 | 0.0 | 0.0 |
| 190.9 | A | 0.0 | 0.1 | 0.6 | 0.0 | 0.0 | 0.1 |
| 191.6 | A | 0.0 | 0.3 | 0.1 | 0.0 | 0.0 | 0.0 |
| 191.6 | A | 0.0 | 0.1 | 0.0 | 0.0 | 0.0 | 0.0 |
| 194.2 | A | 0.0 | 0.0 | 0.0 | 0.0 | 0.0 | 0.0 |
| 195.4 | A | 0.1 | 0.4 | 0.0 | 0.0 | 0.1 | 0.0 |
| 196.6 | A | 0.0 | 1.6 | 0.3 | 0.1 | 0.3 | 0.0 |
| 200.0 | A | 0.0 | 0.0 | 0.0 | 0.0 | 0.0 | 0.0 |
| 205.0 | A | 0.0 | 0.0 | 0.0 | 0.0 | 0.0 | 0.0 |
| 205.5 | A | 0.2 | 4.8 | 0.0 | 0.1 | 1.3 | 0.1 |
| 209.0 | A | 0.2 | 2.9 | 0.3 | 0.3 | 9.4 | 0.9 |
| 209.7 | A | 0.7 | 7.0 | 8.8 | 0.6 | 0.0 | 2.1 |
| 212.8 | A | 0.3 | 0.1 | 0.5 | 0.2 | 1.0 | 0.9 |
| 213.9 | A | 0.0 | 0.0 | 0.0 | 0.0 | 0.0 | 0.0 |
| 214.5 | A | 0.0 | 0.0 | 0.0 | 0.0 | 0.0 | 0.0 |
| 218.4 | A | 0.2 | 0.2 | 0.2 | 0.2 | 0.3 | 0.1 |
| 220.4 | A | 0.0 | 0.0 | 0.0 | 0.0 | 0.0 | 0.0 |
| 223.7 | A | 0.3 | 0.0 | 0.0 | 0.0 | 0.0 | 0.0 |
| 225.8 | A | 0.0 | 0.0 | 0.0 | 0.0 | 0.0 | 0.0 |
| 226.6 | A | 0.0 | 0.0 | 0.0 | 0.0 | 0.0 | 0.0 |
| 227.1 | A | 1.1 | 0.0 | 0.2 | 0.1 | 0.0 | 0.0 |
| 349.8 | A | 0.0 | 0.0 | 0.0 | 0.0 | 0.0 | 0.0 |
| 354.2 | A | 3.1 | 7.3 | 1.3 | 3.1 | 1.0 | 1.5 |
| 358.2 | A | 0.0 | 1.1 | 0.4 | 0.2 | 6.7 | 0.7 |
| 358.8 | A | 0.0 | 0.0 | 0.0 | 0.0 | 0.0 | 0.0 |
| 365.4 | A | 0.0 | 0.0 | 0.0 | 0.0 | 0.0 | 0.0 |
| 368.6 | A | 0.0 | 0.0 | 0.0 | 0.0 | 0.0 | 0.0 |
| 369.0 | A | 0.6 | 4.0 | 0.5 | 0.9 | 0.2 | 0.5 |
| 374.0 | A | 0.6 | 3.1 | 0.7 | 1.0 | 0.0 | 0.4 |
| 375.8 | A | 5.8 | 14.4 | 2.7 | 5.4 | 5.3 | 4.9 |
| 376.7 | A | 0.0 | 0.0 | 0.0 | 0.0 | 0.0 | 0.0 |
| 377.9 | A | 0.0 | 0.5 | 0.0 | 0.2 | 0.1 | 0.3 |
| 380.2 | A | 0.0 | 0.0 | 0.0 | 0.0 | 0.0 | 0.0 |
| 383.1 | A | 0.0 | 0.0 | 0.0 | 0.0 | 0.0 | 0.0 |
| 383.4 | A | 0.0 | 3.0 | 0.1 | 0.4 | 0.0 | 0.3 |
| 384.8 | A | 0.1 | 8.4 | 1.7 | 1.8 | 18.6 | 0.6 |
| 386.0 | A | 0.0 | 0.0 | 0.0 | 0.0 | 0.0 | 0.0 |
| 387.9 | A | 0.6 | 0.4 | 1.1 | 0.3 | 0.0 | 0.1 |
| 389.6 | A | 0.0 | 0.0 | 0.0 | 0.0 | 0.0 | 0.0 |
| 394.3 | A | 0.0 | 0.1 | 0.1 | 0.1 | 1.7 | 0.1 |
| 395.5 | A | 0.0 | 0.0 | 0.0 | 0.0 | 0.0 | 0.0 |
| 396.9 | A | 0.0 | 0.0 | 0.0 | 0.0 | 0.0 | 0.0 |
| 404.0 | A | 0.0 | 0.0 | 0.0 | 0.0 | 0.0 | 0.0 |
| 405.0 | A | 0.1 | 0.1 | 0.0 | 0.0 | 0.0 | 0.0 |
| 407.4 | A | 0.0 | 0.7 | 0.0 | 0.0 | 0.7 | 0.0 |
| 431.8 | A | 0.0 | 0.0 | 0.0 | 0.0 | 0.0 | 0.0 |
| 440.0 | A | 0.0 | 0.0 | 0.0 | 0.0 | 0.0 | 0.0 |
| 441.8 | A | 0.0 | 0.1 | 0.0 | 0.0 | 0.1 | 0.4 |
| 442.7 | A | 0.9 | 0.0 | 0.0 | 0.1 | 1.6 | 1.3 |
| 444.6 | A | 0.0 | 0.0 | 0.0 | 0.0 | 0.0 | 0.0 |
| 445.6 | A | 0.0 | 0.1 | 0.0 | 0.0 | 0.1 | 0.0 |
| 447.5 | A | 1.5 | 0.0 | 0.1 | 0.6 | 1.9 | 1.8 |
| 450.0 | A | 0.0 | 0.0 | 0.0 | 0.0 | 0.0 | 0.0 |
| 453.5 | A | 1.6 | 0.3 | 0.0 | 0.2 | 1.0 | 1.0 |
| 456.8 | A | 0.0 | 0.0 | 0.0 | 0.0 | 0.0 | 0.0 |
| 458.1 | A | 0.9 | 0.4 | 0.5 | 0.0 | 0.2 | 0.3 |
| 471.9 | A | 0.0 | 0.0 | 0.0 | 0.0 | 0.0 | 0.0 |
| 693.7 | A | 0.0 | 0.0 | 0.0 | 0.0 | 0.0 | 0.0 |
| 698.7 | A | 1.4 | 1.2 | 2.4 | 0.1 | 0.1 | 0.4 |
| 709.0 | A | 0.0 | 0.0 | 0.0 | 0.0 | 0.0 | 0.0 |
| 716.3 | A | 0.0 | 0.1 | 0.0 | 0.1 | 0.0 | 0.0 |
| 716.4 | A | 0.3 | 5.2 | 1.8 | 2.4 | 0.1 | 0.9 |
| 717.3 | A | 0.0 | 0.0 | 0.0 | 0.0 | 0.0 | 0.0 |
| 721.2 | A | 1.8 | 0.9 | 1.1 | 0.0 | 0.0 | 0.1 |
| 724.7 | A | 0.0 | 0.0 | 0.0 | 0.0 | 0.0 | 0.0 |
| 726.2 | A | 5.0 | 0.6 | 10.3 | 0.5 | 0.0 | 1.3 |
| 729.1 | A | 0.5 | 100.0 | 4.6 | 34.2 | 1.5 | 4.0 |
| 729.6 | A | 0.0 | 0.2 | 0.0 | 0.1 | 0.0 | 0.0 |
| 733.3 | A | 2.1 | 0.8 | 1.0 | 1.0 | 0.2 | 0.2 |
| 734.9 | A | 0.0 | 0.0 | 0.0 | 0.0 | 0.0 | 0.0 |
| 737.6 | A | 0.0 | 0.0 | 0.0 | 0.0 | 0.0 | 0.0 |
| 739.3 | A | 0.0 | 49.3 | 1.7 | 10.2 | 0.3 | 0.5 |
| 742.3 | A | 0.1 | 5.4 | 0.0 | 1.3 | 0.0 | 0.3 |
| 747.1 | A | 0.0 | 0.0 | 0.0 | 0.0 | 0.0 | 0.0 |
| 751.5 | A | 0.0 | 0.0 | 0.0 | 0.0 | 0.0 | 0.0 |
| 753.2 | A | 0.2 | 1.0 | 2.1 | 0.0 | 0.2 | 0.4 |
| 757.7 | A | 0.3 | 4.5 | 0.0 | 1.6 | 0.2 | 0.0 |
| 758.0 | A | 0.0 | 0.0 | 0.0 | 0.0 | 0.0 | 0.0 |
| 767.4 | A | 0.0 | 0.1 | 0.0 | 0.0 | 0.1 | 0.1 |
| 772.7 | A | 0.0 | 0.0 | 0.0 | 0.0 | 0.0 | 0.0 |
| 781.2 | A | 2.8 | 1.0 | 2.9 | 0.3 | 0.2 | 0.8 |
| 792.3 | A | 0.0 | 0.0 | 0.0 | 0.0 | 0.0 | 0.0 |
| 797.5 | A | 1.2 | 0.9 | 0.8 | 0.0 | 0.1 | 0.0 |
| 797.6 | A | 0.1 | 0.1 | 0.0 | 0.0 | 0.0 | 0.0 |
| 800.5 | A | 0.0 | 0.0 | 0.0 | 0.0 | 0.0 | 0.0 |
| 801.8 | A | 31.3 | 40.3 | 49.7 | 0.2 | 2.0 | 2.3 |
| 802.9 | A | 17.1 | 12.1 | 16.3 | 0.4 | 0.2 | 1.5 |
| 805.0 | A | 0.0 | 0.0 | 0.0 | 0.0 | 0.0 | 0.0 |
| 806.5 | A | 18.1 | 32.7 | 41.0 | 1.2 | 0.6 | 1.6 |
| 809.1 | A | 2.7 | 8.2 | 8.8 | 0.0 | 0.0 | 0.6 |
| 809.3 | A | 0.0 | 0.1 | 0.1 | 0.0 | 0.0 | 0.0 |
| 812.5 | A | 1.0 | 3.9 | 2.1 | 0.3 | 0.1 | 0.0 |
| 812.7 | A | 8.8 | 33.5 | 18.2 | 2.8 | 0.5 | 0.1 |

The polar modes' values are for transverse waves, and a geometry that makes a longitudinal or an oblique wave would shift them.

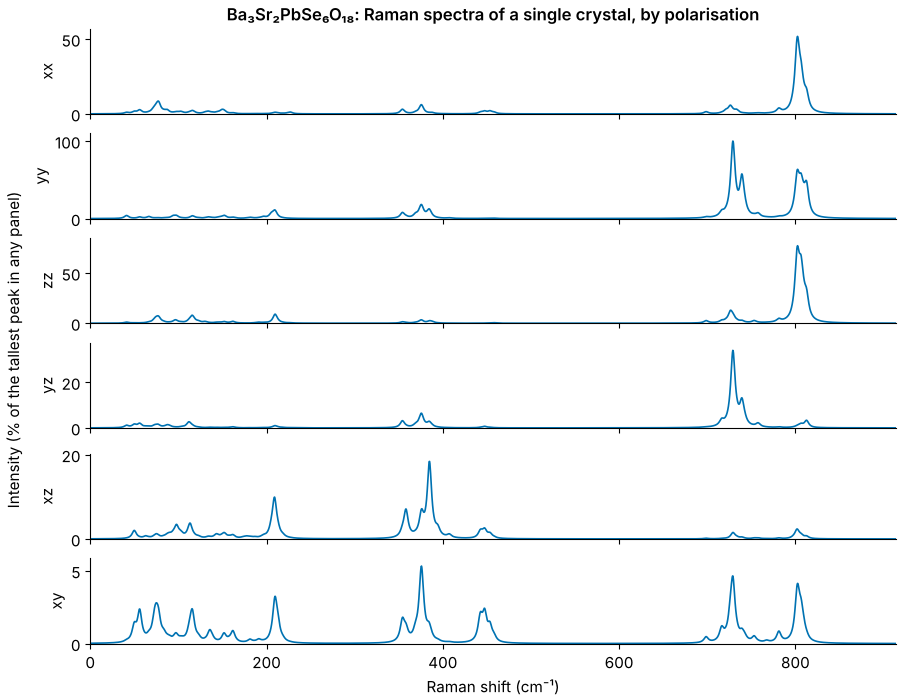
The Raman spectra of a single crystal of ordering F1-1 (P1) at 532 nm and 300 K, with resonance left out. Each panel's two letters are the Cartesian axes along which the incoming and the scattered light are polarised, and each has its own scale. Lines are drawn 6 cm⁻¹ wide.

## Ordering F1-24 (P1)

It stands for 29% of the polymorph at 300 K. Its modes are its own, so what follows isn't averaged with other orderings.

The modes are from r²SCAN+rVV10, and the response to a field from r²SCAN, in our DFT code.

A single crystal shows a mode's Raman tensor entry by entry. With the laser polarised along i and the analyser along j, a line's area goes as the square of the entry ij, summed over a degenerate mode's partners, times (ν₀ − ν)⁴ (n + 1)/ν, as in a powder. The tensors are those calculated for the Raman spectrum, in the Cartesian axes of the relaxed cell, and are printed in its log.

The largest area is that of the mode at 731 cm⁻¹ (A) in the geometry yy, where the squared entry is 38.0610 Å⁴/amu. With that as 100, at 532 nm and 300 K, the areas are:

| cm⁻¹ | Symmetry | xx | yy | zz | yz | xz | xy |
| --- | --- | --- | --- | --- | --- | --- | --- |
| 35.0 | A | 0.3 | 1.0 | 0.4 | 1.5 | 0.3 | 1.3 |
| 44.6 | A | 1.8 | 14.8 | 0.0 | 0.3 | 0.3 | 0.4 |
| 46.7 | A | 0.4 | 2.4 | 0.3 | 0.0 | 0.0 | 0.1 |
| 51.7 | A | 0.0 | 1.4 | 1.6 | 3.2 | 1.3 | 0.0 |
| 53.5 | A | 2.7 | 6.5 | 0.2 | 1.5 | 0.0 | 1.5 |
| 55.9 | A | 4.4 | 3.3 | 0.2 | 0.3 | 1.6 | 6.2 |
| 59.9 | A | 0.2 | 0.0 | 0.0 | 0.3 | 0.2 | 0.1 |
| 63.0 | A | 0.2 | 0.0 | 0.0 | 0.8 | 1.7 | 0.8 |
| 64.0 | A | 2.0 | 5.0 | 0.2 | 1.3 | 0.3 | 0.6 |
| 64.5 | A | 0.8 | 1.2 | 0.0 | 0.2 | 0.1 | 0.3 |
| 68.3 | A | 0.7 | 0.1 | 0.1 | 0.1 | 0.3 | 0.1 |
| 70.4 | A | 0.0 | 0.2 | 1.0 | 0.1 | 0.1 | 0.3 |
| 71.4 | A | 0.5 | 0.6 | 0.5 | 0.5 | 0.2 | 3.8 |
| 73.3 | A | 10.0 | 0.0 | 5.0 | 0.5 | 0.3 | 0.0 |
| 74.9 | A | 0.3 | 0.4 | 3.0 | 0.0 | 0.0 | 0.1 |
| 75.9 | A | 0.8 | 2.2 | 0.1 | 0.0 | 0.1 | 0.9 |
| 77.1 | A | 1.2 | 0.0 | 2.2 | 0.5 | 0.5 | 0.8 |
| 78.9 | A | 1.0 | 0.0 | 0.2 | 0.5 | 0.5 | 0.9 |
| 80.2 | A | 0.8 | 0.2 | 0.7 | 0.1 | 0.2 | 0.3 |
| 81.5 | A | 1.7 | 0.1 | 1.3 | 0.2 | 0.7 | 0.2 |
| 82.7 | A | 0.1 | 0.1 | 0.2 | 0.0 | 0.0 | 0.0 |
| 83.6 | A | 0.1 | 0.3 | 0.2 | 0.0 | 0.9 | 0.1 |
| 84.8 | A | 1.7 | 0.2 | 0.4 | 0.0 | 0.1 | 0.1 |
| 86.2 | A | 0.0 | 0.2 | 0.0 | 0.2 | 0.3 | 0.4 |
| 87.5 | A | 0.6 | 0.0 | 1.0 | 0.3 | 1.1 | 0.4 |
| 88.6 | A | 0.5 | 0.2 | 0.6 | 0.6 | 0.2 | 0.0 |
| 90.1 | A | 0.1 | 1.2 | 0.3 | 0.1 | 0.1 | 0.4 |
| 94.3 | A | 0.8 | 2.1 | 2.0 | 0.0 | 0.0 | 1.1 |
| 94.8 | A | 0.5 | 6.4 | 3.0 | 0.1 | 1.8 | 0.0 |
| 96.5 | A | 0.1 | 0.6 | 0.5 | 0.0 | 0.7 | 0.0 |
| 99.6 | A | 1.1 | 0.8 | 0.0 | 0.1 | 1.4 | 0.4 |
| 99.8 | A | 0.9 | 1.1 | 0.8 | 0.6 | 0.2 | 0.0 |
| 101.7 | A | 0.3 | 1.3 | 0.8 | 0.0 | 1.5 | 0.0 |
| 103.1 | A | 2.2 | 1.6 | 0.7 | 0.0 | 0.0 | 0.1 |
| 103.7 | A | 0.0 | 0.0 | 0.1 | 0.0 | 1.2 | 0.9 |
| 105.0 | A | 0.2 | 0.0 | 0.0 | 0.0 | 0.0 | 0.1 |
| 107.5 | A | 0.8 | 1.0 | 0.5 | 0.1 | 0.2 | 0.2 |
| 109.4 | A | 0.2 | 0.0 | 0.5 | 0.0 | 0.1 | 0.0 |
| 111.1 | A | 0.4 | 0.0 | 0.8 | 0.1 | 0.0 | 0.1 |
| 113.1 | A | 0.1 | 0.2 | 2.4 | 0.0 | 0.4 | 1.3 |
| 114.4 | A | 0.3 | 1.4 | 0.1 | 0.3 | 0.1 | 0.0 |
| 114.4 | A | 0.3 | 1.4 | 0.1 | 0.7 | 0.4 | 0.1 |
| 116.5 | A | 0.8 | 0.3 | 0.9 | 0.1 | 0.0 | 0.3 |
| 118.0 | A | 0.1 | 0.1 | 6.3 | 0.4 | 0.5 | 0.6 |
| 119.6 | A | 0.0 | 0.0 | 1.6 | 0.0 | 0.0 | 0.1 |
| 121.8 | A | 0.0 | 0.0 | 2.1 | 0.6 | 1.0 | 0.0 |
| 122.0 | A | 0.1 | 0.7 | 0.2 | 0.1 | 0.1 | 0.8 |
| 125.0 | A | 0.5 | 3.1 | 0.1 | 0.1 | 0.0 | 0.0 |
| 125.5 | A | 0.9 | 0.3 | 0.2 | 0.0 | 0.0 | 0.0 |
| 127.4 | A | 0.0 | 0.2 | 1.0 | 0.3 | 0.1 | 0.0 |
| 128.8 | A | 1.5 | 0.9 | 0.4 | 0.4 | 1.3 | 0.1 |
| 131.7 | A | 0.0 | 0.1 | 0.0 | 0.4 | 0.7 | 0.0 |
| 133.5 | A | 0.1 | 1.3 | 0.2 | 0.0 | 0.4 | 0.1 |
| 133.8 | A | 0.3 | 0.7 | 0.0 | 0.0 | 0.1 | 0.0 |
| 135.0 | A | 0.0 | 0.0 | 0.1 | 0.0 | 0.0 | 0.0 |
| 135.8 | A | 0.0 | 0.1 | 0.2 | 0.0 | 0.1 | 0.0 |
| 137.3 | A | 0.1 | 0.9 | 0.9 | 0.0 | 0.1 | 0.0 |
| 138.6 | A | 0.1 | 0.0 | 1.0 | 0.1 | 0.1 | 0.0 |
| 139.1 | A | 0.4 | 0.0 | 0.2 | 0.0 | 0.1 | 0.0 |
| 142.6 | A | 0.3 | 0.2 | 0.1 | 0.2 | 0.0 | 0.0 |
| 144.1 | A | 0.4 | 0.1 | 0.0 | 0.1 | 0.4 | 0.0 |
| 144.7 | A | 0.0 | 0.2 | 0.7 | 0.0 | 0.0 | 0.1 |
| 145.5 | A | 0.0 | 0.8 | 0.5 | 0.1 | 0.0 | 0.0 |
| 146.3 | A | 0.0 | 0.3 | 0.1 | 0.1 | 0.0 | 0.0 |
| 148.6 | A | 0.2 | 1.9 | 0.8 | 0.9 | 0.2 | 0.0 |
| 148.8 | A | 0.0 | 1.6 | 0.7 | 0.0 | 0.7 | 0.0 |
| 149.5 | A | 0.7 | 1.1 | 0.7 | 0.0 | 0.1 | 0.2 |
| 151.1 | A | 0.6 | 2.5 | 0.9 | 0.1 | 1.3 | 0.1 |
| 153.3 | A | 0.1 | 1.3 | 0.1 | 0.3 | 0.0 | 0.0 |
| 154.9 | A | 0.0 | 1.7 | 1.8 | 0.0 | 0.1 | 0.1 |
| 156.9 | A | 0.0 | 0.1 | 0.1 | 0.0 | 0.1 | 0.3 |
| 159.2 | A | 0.0 | 0.1 | 0.1 | 0.1 | 0.0 | 0.0 |
| 161.7 | A | 0.1 | 0.1 | 0.1 | 0.2 | 0.0 | 0.1 |
| 164.4 | A | 0.1 | 0.0 | 0.0 | 0.0 | 0.1 | 0.0 |
| 165.1 | A | 0.2 | 0.0 | 0.2 | 0.2 | 0.3 | 0.0 |
| 165.8 | A | 0.0 | 0.3 | 0.0 | 0.1 | 1.9 | 0.0 |
| 169.3 | A | 0.1 | 0.1 | 0.6 | 0.5 | 0.0 | 0.4 |
| 174.0 | A | 0.0 | 0.6 | 0.7 | 0.0 | 0.1 | 0.0 |
| 177.0 | A | 0.0 | 0.1 | 0.1 | 0.0 | 0.0 | 0.0 |
| 179.5 | A | 0.1 | 0.2 | 0.3 | 0.1 | 0.0 | 0.1 |
| 182.1 | A | 0.1 | 0.2 | 0.1 | 0.3 | 0.0 | 0.1 |
| 183.7 | A | 0.0 | 0.0 | 0.0 | 0.0 | 0.1 | 0.0 |
| 185.4 | A | 0.0 | 0.0 | 0.0 | 0.0 | 0.0 | 0.0 |
| 188.5 | A | 0.0 | 0.3 | 0.2 | 0.1 | 0.0 | 0.0 |
| 189.1 | A | 0.0 | 0.0 | 0.3 | 0.0 | 0.3 | 0.1 |
| 191.7 | A | 0.0 | 0.1 | 0.0 | 0.0 | 0.0 | 0.0 |
| 193.0 | A | 0.0 | 0.1 | 0.3 | 0.0 | 0.0 | 0.1 |
| 194.5 | A | 0.1 | 0.3 | 0.2 | 0.0 | 0.7 | 0.0 |
| 197.9 | A | 0.2 | 0.1 | 0.1 | 0.0 | 0.4 | 0.0 |
| 199.3 | A | 0.0 | 0.4 | 0.0 | 0.1 | 0.0 | 0.0 |
| 200.8 | A | 0.0 | 0.1 | 0.1 | 0.0 | 0.1 | 0.0 |
| 201.7 | A | 0.0 | 1.6 | 0.0 | 0.0 | 0.3 | 0.0 |
| 203.2 | A | 0.0 | 0.6 | 0.4 | 0.2 | 0.0 | 0.0 |
| 204.4 | A | 0.1 | 3.5 | 0.3 | 0.0 | 4.5 | 0.1 |
| 208.2 | A | 1.0 | 12.4 | 11.4 | 0.9 | 0.1 | 2.7 |
| 211.1 | A | 0.0 | 2.2 | 0.6 | 0.2 | 8.9 | 2.0 |
| 212.3 | A | 0.1 | 0.7 | 0.0 | 0.1 | 3.4 | 0.7 |
| 216.3 | A | 0.4 | 0.3 | 0.2 | 0.1 | 0.0 | 0.0 |
| 216.8 | A | 0.1 | 0.3 | 0.0 | 0.1 | 0.1 | 0.0 |
| 218.6 | A | 0.2 | 0.4 | 1.0 | 0.0 | 0.0 | 0.0 |
| 224.3 | A | 0.0 | 0.0 | 0.4 | 0.0 | 0.0 | 0.1 |
| 225.4 | A | 0.0 | 0.0 | 0.0 | 0.1 | 0.0 | 0.1 |
| 226.2 | A | 1.8 | 1.9 | 0.2 | 0.1 | 0.2 | 0.1 |
| 228.4 | A | 0.0 | 0.5 | 0.1 | 0.0 | 0.1 | 0.1 |
| 231.5 | A | 1.0 | 0.0 | 0.4 | 0.0 | 0.0 | 0.0 |
| 351.7 | A | 0.0 | 0.0 | 0.1 | 0.0 | 0.0 | 0.0 |
| 357.2 | A | 2.7 | 1.3 | 0.1 | 0.9 | 4.5 | 2.0 |
| 359.1 | A | 0.1 | 4.3 | 0.8 | 0.7 | 4.3 | 0.2 |
| 360.6 | A | 2.1 | 9.5 | 2.0 | 2.6 | 0.2 | 0.7 |
| 363.1 | A | 0.1 | 1.3 | 0.0 | 0.3 | 0.1 | 0.2 |
| 367.3 | A | 0.0 | 0.1 | 0.1 | 0.0 | 0.0 | 0.0 |
| 369.4 | A | 2.8 | 5.0 | 0.6 | 2.4 | 3.8 | 2.7 |
| 371.3 | A | 0.0 | 0.2 | 0.0 | 0.0 | 0.1 | 0.0 |
| 372.4 | A | 4.0 | 6.4 | 2.1 | 3.3 | 7.0 | 4.7 |
| 375.0 | A | 1.8 | 8.2 | 0.6 | 1.6 | 1.4 | 1.3 |
| 377.4 | A | 0.9 | 2.5 | 0.8 | 0.8 | 0.0 | 0.4 |
| 378.5 | A | 0.0 | 1.7 | 0.1 | 0.1 | 1.3 | 0.0 |
| 380.2 | A | 0.2 | 6.3 | 0.4 | 1.4 | 1.0 | 0.5 |
| 383.2 | A | 0.5 | 0.0 | 0.0 | 0.0 | 9.4 | 1.3 |
| 384.7 | A | 0.4 | 12.8 | 1.5 | 3.1 | 7.4 | 0.0 |
| 387.1 | A | 0.1 | 0.5 | 0.6 | 0.4 | 0.3 | 0.0 |
| 388.7 | A | 0.1 | 0.0 | 0.5 | 0.2 | 1.2 | 0.0 |
| 390.1 | A | 0.4 | 0.1 | 0.3 | 0.2 | 2.7 | 0.3 |
| 391.2 | A | 0.0 | 0.1 | 0.0 | 0.0 | 0.0 | 0.0 |
| 394.1 | A | 0.0 | 1.8 | 1.1 | 0.8 | 2.9 | 0.0 |
| 398.1 | A | 0.0 | 1.2 | 0.2 | 0.2 | 1.8 | 0.2 |
| 402.6 | A | 0.0 | 0.0 | 0.1 | 0.1 | 0.0 | 0.0 |
| 405.5 | A | 0.0 | 0.5 | 0.0 | 0.0 | 0.0 | 0.1 |
| 409.7 | A | 0.0 | 0.1 | 0.4 | 0.2 | 0.0 | 0.2 |
| 433.2 | A | 0.0 | 0.4 | 0.0 | 0.0 | 0.1 | 0.0 |
| 439.1 | A | 0.1 | 0.0 | 0.0 | 0.0 | 0.4 | 0.2 |
| 442.2 | A | 0.9 | 0.0 | 0.0 | 0.1 | 0.9 | 0.6 |
| 444.3 | A | 0.6 | 0.0 | 0.0 | 0.2 | 0.9 | 0.6 |
| 445.3 | A | 0.1 | 0.0 | 0.0 | 0.1 | 0.1 | 0.1 |
| 446.6 | A | 0.0 | 0.0 | 0.2 | 0.1 | 0.0 | 0.0 |
| 448.8 | A | 2.5 | 0.0 | 0.0 | 0.5 | 2.2 | 2.4 |
| 452.7 | A | 0.0 | 0.0 | 0.0 | 0.0 | 0.0 | 0.0 |
| 453.0 | A | 2.8 | 0.8 | 0.2 | 0.3 | 3.1 | 2.3 |
| 456.9 | A | 0.0 | 0.0 | 0.0 | 0.0 | 0.0 | 0.0 |
| 458.3 | A | 0.1 | 0.1 | 0.3 | 0.0 | 0.0 | 0.0 |
| 472.6 | A | 0.0 | 0.0 | 0.0 | 0.0 | 0.0 | 0.0 |
| 686.2 | A | 2.1 | 0.5 | 4.3 | 0.0 | 0.3 | 1.5 |
| 700.7 | A | 0.0 | 0.6 | 0.3 | 0.0 | 0.0 | 0.0 |
| 709.1 | A | 0.5 | 15.1 | 1.6 | 7.5 | 0.2 | 0.8 |
| 713.1 | A | 0.1 | 7.0 | 0.2 | 2.0 | 0.0 | 0.1 |
| 714.3 | A | 0.0 | 5.9 | 0.3 | 1.8 | 0.0 | 0.0 |
| 716.9 | A | 1.4 | 0.1 | 1.1 | 0.0 | 0.0 | 0.8 |
| 719.8 | A | 0.1 | 0.3 | 3.1 | 0.3 | 0.2 | 0.0 |
| 722.5 | A | 0.3 | 0.4 | 0.9 | 0.0 | 0.0 | 0.1 |
| 725.5 | A | 0.1 | 0.8 | 0.0 | 0.3 | 0.0 | 0.4 |
| 726.5 | A | 0.3 | 19.3 | 0.1 | 7.8 | 0.2 | 0.0 |
| 730.8 | A | 3.1 | 0.2 | 9.0 | 0.1 | 0.0 | 0.6 |
| 731.2 | A | 1.2 | 100.0 | 6.4 | 29.9 | 2.0 | 5.2 |
| 735.0 | A | 0.1 | 43.8 | 0.3 | 13.1 | 0.3 | 0.8 |
| 739.1 | A | 1.1 | 4.7 | 1.0 | 1.0 | 0.2 | 0.6 |
| 743.2 | A | 2.7 | 8.1 | 6.1 | 0.5 | 0.2 | 0.7 |
| 746.4 | A | 0.1 | 0.6 | 0.5 | 0.4 | 0.0 | 0.0 |
| 747.2 | A | 1.9 | 20.2 | 0.7 | 6.5 | 0.3 | 0.0 |
| 750.5 | A | 0.3 | 2.9 | 0.0 | 0.8 | 0.0 | 0.0 |
| 754.2 | A | 0.1 | 0.1 | 0.0 | 0.0 | 0.0 | 0.0 |
| 759.0 | A | 0.9 | 0.0 | 2.7 | 0.1 | 0.1 | 0.2 |
| 762.6 | A | 0.3 | 0.2 | 0.1 | 0.0 | 0.0 | 0.1 |
| 768.6 | A | 1.2 | 2.3 | 0.1 | 1.0 | 0.0 | 0.1 |
| 774.3 | A | 0.1 | 0.9 | 0.9 | 0.0 | 0.0 | 0.1 |
| 781.2 | A | 5.3 | 0.0 | 2.3 | 0.8 | 0.1 | 0.8 |
| 793.4 | A | 1.6 | 9.2 | 2.4 | 0.2 | 1.1 | 0.0 |
| 798.6 | A | 3.6 | 12.2 | 8.2 | 0.2 | 0.2 | 0.4 |
| 799.1 | A | 0.3 | 0.8 | 0.2 | 0.3 | 0.0 | 0.0 |
| 800.0 | A | 1.5 | 0.4 | 0.7 | 0.1 | 0.0 | 0.1 |
| 801.8 | A | 20.8 | 31.3 | 32.0 | 1.1 | 0.7 | 1.7 |
| 803.6 | A | 1.2 | 1.7 | 3.2 | 0.2 | 0.1 | 0.0 |
| 806.4 | A | 21.0 | 16.3 | 30.7 | 0.4 | 0.9 | 1.4 |
| 807.0 | A | 35.8 | 59.3 | 74.6 | 0.3 | 1.0 | 4.2 |
| 807.4 | A | 8.6 | 15.6 | 14.3 | 0.4 | 0.2 | 0.6 |
| 809.5 | A | 4.0 | 2.6 | 5.3 | 0.0 | 0.1 | 0.4 |
| 812.0 | A | 7.6 | 19.5 | 14.9 | 1.6 | 0.5 | 0.2 |
| 813.4 | A | 5.9 | 33.5 | 15.8 | 3.8 | 0.8 | 0.0 |

The polar modes' values are for transverse waves, and a geometry that makes a longitudinal or an oblique wave would shift them.

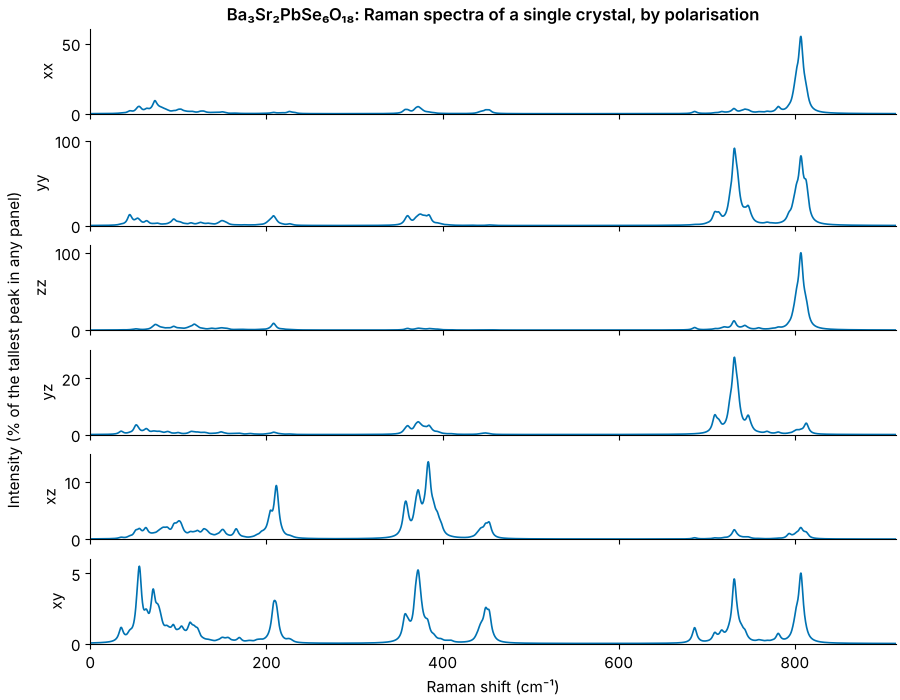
The Raman spectra of a single crystal of ordering F1-24 (P1) at 532 nm and 300 K, with resonance left out. Each panel's two letters are the Cartesian axes along which the incoming and the scattered light are polarised, and each has its own scale. Lines are drawn 6 cm⁻¹ wide.

## Ordering F1-209 (P1)

It stands for 22% of the polymorph at 300 K. Its modes are its own, so what follows isn't averaged with other orderings.

The modes are from r²SCAN+rVV10, and the response to a field from r²SCAN, in our DFT code.

A single crystal shows a mode's Raman tensor entry by entry. With the laser polarised along i and the analyser along j, a line's area goes as the square of the entry ij, summed over a degenerate mode's partners, times (ν₀ − ν)⁴ (n + 1)/ν, as in a powder. The tensors are those calculated for the Raman spectrum, in the Cartesian axes of the relaxed cell, and are printed in its log.

The largest area is that of the mode at 734 cm⁻¹ (A) in the geometry yy, where the squared entry is 43.1133 Å⁴/amu. With that as 100, at 532 nm and 300 K, the areas are:

| cm⁻¹ | Symmetry | xx | yy | zz | yz | xz | xy |
| --- | --- | --- | --- | --- | --- | --- | --- |
| 34.4 | A | 0.4 | 0.9 | 0.0 | 0.5 | 0.1 | 0.0 |
| 45.5 | A | 0.4 | 1.6 | 0.2 | 0.0 | 0.2 | 1.6 |
| 48.6 | A | 0.0 | 2.8 | 0.1 | 2.1 | 1.3 | 0.0 |
| 51.0 | A | 1.6 | 0.0 | 0.0 | 1.5 | 4.3 | 1.4 |
| 53.8 | A | 2.5 | 14.1 | 0.4 | 3.2 | 0.1 | 1.0 |
| 56.3 | A | 2.9 | 1.8 | 0.0 | 0.5 | 0.0 | 2.3 |
| 58.5 | A | 0.0 | 0.3 | 0.2 | 0.1 | 0.0 | 0.4 |
| 62.2 | A | 0.8 | 2.1 | 0.0 | 0.2 | 0.0 | 0.4 |
| 63.2 | A | 0.1 | 1.0 | 0.0 | 0.1 | 0.3 | 0.7 |
| 64.9 | A | 2.5 | 0.1 | 0.2 | 0.1 | 0.6 | 1.0 |
| 68.9 | A | 0.1 | 0.5 | 0.3 | 0.1 | 0.0 | 0.1 |
| 69.7 | A | 0.0 | 0.0 | 1.5 | 0.0 | 0.0 | 0.1 |
| 70.7 | A | 0.2 | 2.2 | 0.0 | 0.0 | 0.0 | 0.0 |
| 73.8 | A | 0.1 | 0.2 | 0.9 | 0.1 | 0.1 | 0.2 |
| 74.4 | A | 6.4 | 0.0 | 7.3 | 0.8 | 0.0 | 0.5 |
| 75.9 | A | 2.8 | 0.1 | 1.1 | 0.0 | 0.8 | 0.0 |
| 76.6 | A | 0.0 | 0.2 | 0.1 | 0.8 | 0.5 | 4.4 |
| 78.6 | A | 2.5 | 0.1 | 2.8 | 0.0 | 0.2 | 0.3 |
| 79.4 | A | 2.7 | 0.5 | 0.3 | 0.2 | 0.1 | 0.0 |
| 82.0 | A | 0.0 | 0.9 | 1.6 | 0.0 | 0.1 | 0.4 |
| 83.2 | A | 0.6 | 0.2 | 0.1 | 0.5 | 0.0 | 0.6 |
| 83.7 | A | 0.3 | 0.4 | 0.4 | 0.0 | 0.8 | 0.1 |
| 85.0 | A | 0.2 | 1.1 | 0.0 | 0.0 | 0.5 | 0.1 |
| 87.3 | A | 0.1 | 0.7 | 0.0 | 0.0 | 0.1 | 0.0 |
| 87.7 | A | 0.1 | 0.0 | 0.1 | 0.2 | 0.2 | 0.2 |
| 87.8 | A | 0.0 | 0.3 | 0.1 | 0.1 | 0.2 | 0.0 |
| 91.1 | A | 0.1 | 0.0 | 0.0 | 0.3 | 0.1 | 0.0 |
| 92.1 | A | 0.3 | 4.0 | 0.0 | 0.1 | 1.5 | 0.3 |
| 93.7 | A | 0.3 | 0.1 | 0.0 | 0.2 | 0.6 | 0.5 |
| 96.5 | A | 0.4 | 0.0 | 0.4 | 0.0 | 0.4 | 0.0 |
| 98.3 | A | 0.0 | 0.2 | 0.1 | 0.1 | 0.0 | 0.0 |
| 99.8 | A | 0.3 | 0.1 | 1.3 | 0.8 | 0.7 | 0.0 |
| 100.5 | A | 0.0 | 3.3 | 1.8 | 0.1 | 0.5 | 0.0 |
| 101.4 | A | 0.5 | 0.2 | 0.0 | 0.0 | 0.0 | 0.0 |
| 104.3 | A | 0.0 | 0.1 | 1.0 | 0.0 | 0.0 | 0.0 |
| 104.5 | A | 0.0 | 0.0 | 3.6 | 0.2 | 0.3 | 1.7 |
| 107.4 | A | 0.0 | 0.0 | 0.0 | 0.1 | 0.0 | 0.0 |
| 108.7 | A | 0.1 | 0.2 | 1.3 | 0.0 | 0.1 | 0.2 |
| 111.0 | A | 0.0 | 0.0 | 0.2 | 0.2 | 1.8 | 0.3 |
| 112.1 | A | 0.4 | 1.4 | 0.2 | 0.0 | 0.1 | 0.0 |
| 113.3 | A | 0.0 | 0.0 | 0.9 | 0.0 | 0.4 | 0.8 |
| 115.9 | A | 0.4 | 0.8 | 3.5 | 0.5 | 0.5 | 0.1 |
| 116.7 | A | 0.0 | 0.0 | 0.0 | 0.0 | 0.4 | 0.0 |
| 117.6 | A | 1.1 | 1.6 | 0.6 | 0.2 | 0.2 | 0.2 |
| 119.0 | A | 0.6 | 0.9 | 0.9 | 0.2 | 0.5 | 0.1 |
| 120.7 | A | 0.3 | 0.9 | 2.0 | 0.0 | 0.0 | 0.0 |
| 121.7 | A | 0.4 | 0.8 | 1.4 | 0.2 | 0.5 | 0.4 |
| 122.1 | A | 0.0 | 1.5 | 0.8 | 0.2 | 0.2 | 0.2 |
| 125.8 | A | 0.8 | 0.3 | 0.1 | 0.2 | 0.2 | 0.3 |
| 128.0 | A | 0.0 | 0.4 | 0.2 | 0.3 | 0.0 | 0.0 |
| 129.5 | A | 0.0 | 0.0 | 0.4 | 0.2 | 0.0 | 0.1 |
| 130.3 | A | 0.1 | 0.0 | 0.0 | 0.1 | 0.6 | 0.2 |
| 131.5 | A | 0.3 | 0.5 | 0.2 | 0.3 | 0.3 | 0.1 |
| 132.5 | A | 0.6 | 0.0 | 0.4 | 0.4 | 0.7 | 0.1 |
| 134.5 | A | 1.9 | 1.5 | 0.3 | 0.0 | 0.0 | 0.4 |
| 135.2 | A | 0.6 | 0.0 | 0.1 | 0.0 | 0.7 | 0.1 |
| 136.3 | A | 0.1 | 0.1 | 0.1 | 0.0 | 0.1 | 0.0 |
| 137.9 | A | 0.4 | 0.3 | 0.2 | 0.0 | 0.0 | 0.0 |
| 138.9 | A | 0.6 | 0.0 | 0.4 | 0.1 | 0.0 | 0.1 |
| 141.2 | A | 0.1 | 0.0 | 0.2 | 0.0 | 0.0 | 0.1 |
| 142.6 | A | 0.3 | 0.2 | 0.3 | 0.0 | 0.2 | 0.0 |
| 143.4 | A | 1.1 | 0.4 | 0.0 | 0.1 | 0.1 | 0.0 |
| 144.4 | A | 0.2 | 0.5 | 0.3 | 0.0 | 0.2 | 0.0 |
| 146.1 | A | 0.8 | 0.4 | 0.2 | 0.1 | 0.0 | 0.1 |
| 147.7 | A | 0.2 | 1.2 | 0.0 | 0.3 | 0.1 | 0.0 |
| 148.6 | A | 0.7 | 0.5 | 0.0 | 0.0 | 0.0 | 0.0 |
| 150.8 | A | 0.0 | 2.5 | 0.2 | 0.1 | 0.5 | 0.1 |
| 152.0 | A | 0.1 | 1.6 | 1.8 | 0.1 | 0.9 | 0.2 |
| 152.7 | A | 1.2 | 0.0 | 0.4 | 0.0 | 0.1 | 0.0 |
| 154.5 | A | 0.0 | 0.2 | 0.0 | 0.1 | 0.1 | 0.4 |
| 158.2 | A | 0.1 | 1.4 | 0.0 | 0.0 | 0.0 | 0.0 |
| 158.8 | A | 0.1 | 0.3 | 0.1 | 0.0 | 0.1 | 0.0 |
| 160.8 | A | 0.1 | 0.0 | 0.0 | 0.1 | 0.2 | 0.1 |
| 162.4 | A | 0.2 | 0.0 | 0.0 | 0.0 | 0.0 | 0.1 |
| 165.1 | A | 0.0 | 0.0 | 0.7 | 0.3 | 0.1 | 0.0 |
| 165.9 | A | 0.1 | 0.0 | 0.1 | 0.1 | 0.5 | 0.0 |
| 171.2 | A | 0.1 | 0.1 | 0.1 | 0.0 | 0.4 | 0.0 |
| 173.3 | A | 0.0 | 0.1 | 0.0 | 0.2 | 0.3 | 0.0 |
| 176.3 | A | 0.3 | 0.3 | 0.1 | 0.0 | 0.0 | 0.1 |
| 178.1 | A | 0.0 | 0.8 | 0.3 | 0.1 | 0.2 | 0.1 |
| 180.5 | A | 0.0 | 0.2 | 0.0 | 0.0 | 0.0 | 0.0 |
| 183.4 | A | 0.0 | 0.0 | 0.0 | 0.0 | 0.0 | 0.0 |
| 184.6 | A | 0.0 | 1.2 | 0.6 | 0.1 | 0.0 | 0.4 |
| 188.2 | A | 0.0 | 0.2 | 0.0 | 0.0 | 0.1 | 0.0 |
| 189.7 | A | 0.1 | 0.2 | 0.0 | 0.0 | 0.0 | 0.0 |
| 192.1 | A | 0.4 | 0.1 | 0.4 | 0.0 | 0.0 | 0.0 |
| 192.8 | A | 0.1 | 0.2 | 1.2 | 0.0 | 0.0 | 0.1 |
| 194.9 | A | 0.1 | 1.0 | 0.0 | 0.0 | 0.4 | 0.0 |
| 197.0 | A | 0.1 | 0.0 | 0.2 | 0.0 | 0.0 | 0.0 |
| 198.3 | A | 0.0 | 0.0 | 0.0 | 0.0 | 0.0 | 0.0 |
| 200.4 | A | 0.0 | 0.4 | 0.0 | 0.0 | 0.0 | 0.0 |
| 201.7 | A | 0.1 | 0.2 | 0.0 | 0.0 | 0.2 | 0.0 |
| 204.3 | A | 0.1 | 1.5 | 0.1 | 0.1 | 3.2 | 0.3 |
| 205.9 | A | 0.1 | 3.9 | 2.6 | 0.2 | 1.0 | 0.3 |
| 209.9 | A | 0.2 | 0.7 | 2.0 | 0.0 | 3.4 | 2.3 |
| 210.7 | A | 0.4 | 1.7 | 1.2 | 0.0 | 0.4 | 0.1 |
| 211.7 | A | 0.2 | 1.5 | 4.3 | 0.2 | 1.3 | 1.6 |
| 212.6 | A | 0.0 | 8.5 | 1.2 | 0.2 | 5.6 | 0.1 |
| 215.0 | A | 0.5 | 0.7 | 0.0 | 0.6 | 0.3 | 0.0 |
| 218.2 | A | 0.1 | 0.8 | 0.0 | 0.0 | 0.7 | 0.2 |
| 225.6 | A | 1.1 | 0.0 | 0.1 | 0.0 | 0.0 | 0.0 |
| 227.2 | A | 0.2 | 0.3 | 0.1 | 0.2 | 0.0 | 0.0 |
| 228.1 | A | 0.0 | 0.8 | 0.2 | 0.0 | 0.2 | 0.0 |
| 228.7 | A | 0.9 | 0.7 | 0.3 | 0.0 | 0.0 | 0.0 |
| 233.3 | A | 0.1 | 0.0 | 0.0 | 0.0 | 0.0 | 0.0 |
| 350.4 | A | 0.1 | 0.3 | 0.1 | 0.1 | 0.0 | 0.0 |
| 354.2 | A | 1.2 | 0.0 | 0.0 | 0.2 | 7.4 | 1.8 |
| 359.2 | A | 0.0 | 0.0 | 0.0 | 0.0 | 0.1 | 0.0 |
| 362.1 | A | 1.6 | 14.3 | 1.4 | 2.7 | 0.0 | 0.7 |
| 364.5 | A | 0.6 | 1.9 | 1.0 | 0.7 | 0.8 | 0.0 |
| 366.7 | A | 0.2 | 0.6 | 0.1 | 0.3 | 1.3 | 0.4 |
| 369.2 | A | 4.0 | 8.6 | 1.1 | 3.8 | 2.6 | 2.7 |
| 370.6 | A | 0.1 | 0.8 | 0.1 | 0.3 | 0.0 | 0.2 |
| 373.1 | A | 2.0 | 3.1 | 1.4 | 2.8 | 1.2 | 2.1 |
| 376.5 | A | 1.9 | 10.1 | 1.4 | 2.2 | 0.7 | 1.8 |
| 378.8 | A | 0.9 | 2.1 | 0.4 | 0.4 | 2.3 | 1.1 |
| 379.5 | A | 0.1 | 0.7 | 0.1 | 0.0 | 0.5 | 0.0 |
| 381.6 | A | 0.5 | 0.0 | 0.0 | 0.1 | 0.2 | 0.0 |
| 382.1 | A | 0.3 | 0.2 | 0.2 | 0.2 | 1.2 | 0.3 |
| 383.9 | A | 0.0 | 10.0 | 2.5 | 2.6 | 18.4 | 0.3 |
| 386.3 | A | 0.0 | 0.0 | 0.1 | 0.0 | 1.8 | 0.2 |
| 388.7 | A | 0.0 | 0.1 | 0.2 | 0.2 | 0.3 | 0.0 |
| 389.9 | A | 0.2 | 0.6 | 0.0 | 0.1 | 1.5 | 0.5 |
| 391.7 | A | 0.7 | 0.8 | 0.0 | 0.0 | 1.4 | 0.1 |
| 394.0 | A | 0.1 | 1.6 | 0.4 | 0.6 | 0.4 | 0.0 |
| 398.2 | A | 0.0 | 0.6 | 0.1 | 0.1 | 0.6 | 0.2 |
| 401.5 | A | 0.0 | 0.4 | 0.0 | 0.0 | 0.2 | 0.0 |
| 405.6 | A | 0.1 | 0.1 | 0.6 | 0.2 | 0.3 | 0.0 |
| 410.6 | A | 0.0 | 0.0 | 0.0 | 0.0 | 0.0 | 0.0 |
| 432.7 | A | 0.0 | 0.5 | 0.0 | 0.0 | 0.1 | 0.0 |
| 440.1 | A | 0.1 | 0.0 | 0.0 | 0.0 | 0.1 | 0.2 |
| 442.4 | A | 0.8 | 0.0 | 0.0 | 0.1 | 1.0 | 0.6 |
| 443.3 | A | 0.1 | 0.0 | 0.0 | 0.0 | 0.2 | 0.2 |
| 445.2 | A | 0.0 | 0.0 | 0.0 | 0.1 | 0.0 | 0.1 |
| 446.9 | A | 2.5 | 0.0 | 0.0 | 0.5 | 2.8 | 2.3 |
| 447.8 | A | 0.4 | 0.0 | 0.0 | 0.2 | 0.8 | 0.9 |
| 451.9 | A | 0.0 | 0.0 | 0.0 | 0.0 | 0.0 | 0.0 |
| 453.8 | A | 1.0 | 0.1 | 0.0 | 0.2 | 0.9 | 0.9 |
| 455.2 | A | 0.7 | 0.4 | 0.2 | 0.1 | 0.9 | 0.4 |
| 458.7 | A | 0.6 | 0.4 | 0.2 | 0.0 | 0.2 | 0.3 |
| 472.9 | A | 0.1 | 0.2 | 0.0 | 0.0 | 0.0 | 0.0 |
| 690.3 | A | 1.8 | 0.8 | 4.0 | 0.0 | 0.0 | 1.2 |
| 700.0 | A | 0.1 | 1.1 | 0.1 | 0.1 | 0.1 | 0.1 |
| 710.5 | A | 0.0 | 4.8 | 0.5 | 2.1 | 0.2 | 0.2 |
| 714.8 | A | 2.0 | 6.3 | 3.5 | 2.1 | 0.1 | 1.8 |
| 717.1 | A | 0.8 | 7.4 | 2.3 | 1.8 | 0.5 | 0.6 |
| 718.6 | A | 0.7 | 3.5 | 0.5 | 1.0 | 0.0 | 0.0 |
| 720.4 | A | 0.3 | 3.0 | 0.1 | 2.0 | 0.2 | 0.1 |
| 723.2 | A | 0.8 | 1.6 | 1.6 | 0.2 | 0.0 | 0.2 |
| 725.2 | A | 0.1 | 2.5 | 0.1 | 0.8 | 0.1 | 0.0 |
| 727.6 | A | 1.8 | 8.6 | 2.0 | 2.7 | 0.3 | 1.4 |
| 729.6 | A | 1.2 | 15.6 | 0.3 | 6.9 | 0.0 | 0.0 |
| 731.4 | A | 0.2 | 0.4 | 0.3 | 0.2 | 0.1 | 0.2 |
| 734.1 | A | 0.0 | 100.0 | 0.4 | 32.4 | 1.3 | 3.2 |
| 737.7 | A | 1.0 | 20.9 | 3.1 | 5.4 | 0.2 | 1.0 |
| 740.7 | A | 1.5 | 2.0 | 0.5 | 1.4 | 0.0 | 0.0 |
| 744.2 | A | 0.4 | 2.6 | 1.3 | 1.4 | 0.0 | 0.1 |
| 746.4 | A | 0.8 | 12.3 | 4.4 | 1.7 | 0.2 | 0.4 |
| 752.2 | A | 0.6 | 0.1 | 0.6 | 0.4 | 0.0 | 0.0 |
| 753.0 | A | 0.0 | 13.4 | 3.9 | 2.9 | 0.1 | 0.2 |
| 759.8 | A | 0.0 | 2.9 | 3.6 | 0.5 | 0.0 | 0.0 |
| 762.8 | A | 0.9 | 1.9 | 2.3 | 0.5 | 0.0 | 0.5 |
| 768.0 | A | 1.1 | 0.0 | 0.2 | 0.2 | 0.0 | 0.3 |
| 773.6 | A | 0.0 | 0.1 | 0.4 | 0.1 | 0.0 | 0.0 |
| 780.6 | A | 1.0 | 0.2 | 0.3 | 0.3 | 0.0 | 0.2 |
| 791.1 | A | 2.6 | 12.5 | 7.8 | 0.2 | 0.8 | 0.1 |
| 795.5 | A | 2.7 | 5.6 | 7.1 | 0.1 | 0.0 | 0.3 |
| 798.7 | A | 7.8 | 15.1 | 15.2 | 0.2 | 0.5 | 0.5 |
| 800.0 | A | 2.2 | 7.3 | 4.3 | 0.3 | 0.2 | 0.2 |
| 803.2 | A | 11.1 | 11.6 | 15.3 | 0.7 | 0.4 | 0.9 |
| 803.8 | A | 13.1 | 25.0 | 19.8 | 0.3 | 0.7 | 1.3 |
| 805.5 | A | 31.2 | 39.4 | 55.1 | 1.0 | 1.2 | 2.6 |
| 807.0 | A | 0.1 | 0.2 | 0.4 | 0.1 | 0.0 | 0.0 |
| 807.3 | A | 3.7 | 10.9 | 7.7 | 0.6 | 0.4 | 0.1 |
| 808.2 | A | 0.9 | 0.7 | 0.0 | 0.0 | 0.0 | 0.0 |
| 809.4 | A | 15.3 | 13.2 | 20.9 | 0.0 | 0.2 | 1.6 |
| 813.5 | A | 14.7 | 32.0 | 24.4 | 2.2 | 0.7 | 0.5 |

The polar modes' values are for transverse waves, and a geometry that makes a longitudinal or an oblique wave would shift them.

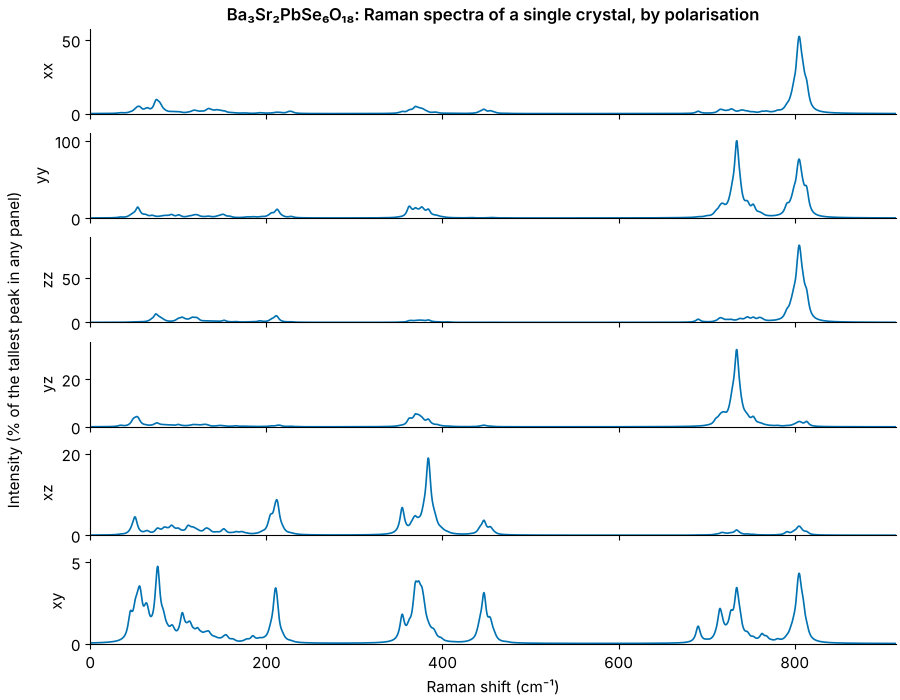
The Raman spectra of a single crystal of ordering F1-209 (P1) at 532 nm and 300 K, with resonance left out. Each panel's two letters are the Cartesian axes along which the incoming and the scattered light are polarised, and each has its own scale. Lines are drawn 6 cm⁻¹ wide.
